# Compression and biaxial strain: ErCrInO5, polymorph F1

The nominal charges in ErCrInO5 are Er +3, Cr +6, In +1 and O -2.

## Compression and biaxial strain of ErCrInO5, polymorph F1

The elastic constants hold for small strains. These calculations go further, to see how the crystal stiffens under pressure, which of its bonds give way, and what it would cost to hold it to a substrate. They also follow its gap.

The values are for this polymorph's structure F1-1.

### The set-up

The settings and the unstrained structure are those of the elastic constants: VASP with plane waves up to 600 eV and r²SCAN+rVV10 with a Hubbard U of 1.8 eV on Cr's d shell (fitted to half of HSE06's gap), in a cell of 32 atoms with a 3×3×3 k-mesh. There is no spin–orbit coupling. The 4f electrons of Er are frozen in the core, as in the trivalent ion, so any moment of theirs, its coupling to strain and any change of valence are left out. The spins are in the lowest collinear order that was found for this structure. Normal stresses first have the finite basis's offset taken off, which the strained cells put at 0.601 GPa, with tension positive, times the unstrained volume over the cell's own. The unstrained cell keeps a stress of -0.025 -0.017 -0.014 0.000 0.000 0.000 GPa, with tension positive and in the order xx, yy, zz, yz, xz, xy. All pressures, stresses and energies here are counted from the unstrained cell's. A gap is the least over the k-mesh and the two k-points at which an earlier k-mesh had its band edges, so an edge that moved elsewhere, or to another k-point that was equivalent before the strain, would be missed. That earlier run had no U, so the true gap may be smaller even at rest. The k-points are in the calculated cell's reciprocal vectors. A relaxation starts from a guess in the open learned potential PET-OMat, as far as that stays near the start, and DFT takes it to forces under 10 meV/Å, or 20 after eight points. One that doesn't get there may end by repeating its best geometry. For each point the listings have VASP's last cycle, its energy in eV and its stress, and then the largest force. The stress is in kbar, in the order xx, yy, zz, xy, yz, zx, and is positive in compression, so a tenth of the mean of the first three is a pressure in GPa. The unstrained cell's last point was:

```
DAV:  14    -0.485493854407E+03   -0.63665E-08   -0.70748E-08  2944   0.459E-03
   1 F= -.48549385E+03 E0= -.48549385E+03  d E =-.490622E-11  mag=     8.0000
  in kB      -5.75947    -5.83887    -5.86637     0.00000     0.00000     0.00000
```

The levels, in eV, are:

```
on the mesh  k = 0.0000 0.0000 0.0000  spin 1  highest filled 4.1365  lowest empty 5.5119
on the mesh  k = 0.3333 0.0000 0.0000  spin 1  highest filled 3.9689  lowest empty 5.3774
at an edge   k = 0.5000 0.0000 0.0000  spin 1  highest filled 3.9610  lowest empty 5.3358
at an edge   k = 0.5000 0.0000 0.0000  spin 2  highest filled 3.7464  lowest empty 6.9759
```

The gap is 5.3358 − 4.1365 = 1.1993 eV.

### Under pressure

At each pressure the cell and the atoms relax to the least enthalpy, E + PV. The cell keeps its atoms and whatever symmetry it has, so a transition that needs a larger or less symmetric one would not show. Space groups are those found within 0.01 Å.

At a target of 2.00 GPa the points were:

```
point 1
DAV:  32    -0.485464090850E+03   -0.10872E-05   -0.93506E-06  5040   0.254E-02
   1 F= -.48546409E+03 E0= -.48546409E+03  d E =-.431938E-63  mag=     8.0000
  in kB      13.38760    13.66647    13.15365     0.00000     0.00000     0.00000
  largest force 21.4 meV/Å
point 2
DAV:  13    -0.485463400728E+03   -0.12358E-05   -0.29138E-06  4736   0.259E-02
   1 F= -.48546340E+03 E0= -.48546340E+03  d E =-.238346E-26  mag=     8.0000
  in kB      14.26907    14.01957    14.06431     0.00000     0.00000     0.00000
  largest force 8.1 meV/Å
```

The last point's cell, positions and forces are:

```
  volume of cell :      375.34
      direct lattice vectors                 reciprocal lattice vectors
     5.891217925  0.000000000  0.000000000     0.169744187  0.000000000  0.000000000
     0.000000000  7.557143773  0.000000000     0.000000000  0.132325126  0.000000000
     0.000000000  0.000000000  8.430659979     0.000000000  0.000000000  0.118614676

 POSITION                                       TOTAL-FORCE (eV/Angst)
 -----------------------------------------------------------------------------------
      2.94561      6.64325      0.66624         0.000000      0.004195      0.000704
      0.00000      4.60009      7.76372         0.000000     -0.003810      0.007122
      1.58937      6.44868      6.85146        -0.000070     -0.000930      0.000072
      2.94561      4.36064      7.85890         0.000000      0.002754      0.001280
      2.94561      3.19650      3.64357         0.000000     -0.002754      0.001280
      2.94561      0.91389      4.88157         0.000000     -0.004195      0.000704
      1.54428      3.12987      5.77759         0.002617     -0.005254      0.000814
      1.58937      1.10846      2.63613        -0.000070      0.000930      0.000072
      1.54428      4.42728      1.56226         0.002617      0.005254      0.000814
      0.00000      6.44003      1.03660         0.000000     -0.001116     -0.001730
      4.34694      4.42728      1.56226        -0.002617      0.005254      0.000814
      4.30185      6.44868      6.85146         0.000070     -0.000930      0.000072
      4.30185      1.10846      2.63613         0.000070      0.000930      0.000072
      4.34694      3.12987      5.77759        -0.002617     -0.005254      0.000814
      0.00000      2.95705      3.54839         0.000000      0.003810      0.007122
      0.00000      1.11711      5.25193         0.000000      0.001116     -0.001730
      4.43942      1.69907      8.36437        -0.000009      0.001681     -0.000490
      1.45180      5.85808      4.14904         0.000009     -0.001681     -0.000490
      1.45180      1.69907      8.36437         0.000009      0.001681     -0.000490
      4.43942      5.85808      4.14904        -0.000009     -0.001681     -0.000490
      4.39541      5.44692      0.10036        -0.001917     -0.000312     -0.002639
      1.49581      5.44692      0.10036         0.001917     -0.000312     -0.002639
      4.39541      2.11022      4.31569        -0.001917      0.000312     -0.002639
      1.49581      2.11022      4.31569         0.001917      0.000312     -0.002639
      0.00000      0.92504      1.31119         0.000000      0.002834      0.001719
      0.00000      2.61017      7.09376         0.000000      0.005783     -0.000880
      0.00000      6.63210      5.52652         0.000000     -0.002834      0.001719
      0.00000      4.94697      2.87843         0.000000     -0.005783     -0.000880
      2.94561      2.72481      1.40074         0.000000     -0.001653     -0.001894
      2.94561      0.59106      7.13381         0.000000      0.000208     -0.001835
      2.94561      6.96608      2.91848         0.000000     -0.000208     -0.001835
      2.94561      4.83233      5.61607         0.000000      0.001653     -0.001894
 -----------------------------------------------------------------------------------
    total drift:                                0.000000      0.000000     -0.001020
```

The levels, in eV, are:

```
on the mesh  k = 0.0000 0.0000 0.0000  spin 1  highest filled 4.2769  lowest empty 5.6500
on the mesh  k = 0.3333 0.0000 0.0000  spin 1  highest filled 4.1158  lowest empty 5.5075
at an edge   k = 0.5000 0.0000 0.0000  spin 1  highest filled 4.1084  lowest empty 5.4648
at an edge   k = 0.5000 0.0000 0.0000  spin 2  highest filled 3.8832  lowest empty 7.0904
```

The gap is 5.4648 − 4.2769 = 1.1879 eV.

At a target of 5.00 GPa the points were:

```
point 1
DAV:  32    -0.485224646530E+03   -0.11156E-05   -0.85686E-06  5128   0.286E-02
   1 F= -.48522465E+03 E0= -.48522465E+03  d E =-.646721E-26  mag=     8.0000
  in kB      39.69441    44.85741    41.01093     0.00000     0.00000     0.00000
  largest force 83.4 meV/Å
point 2
DAV:  21    -0.485290704664E+03   -0.12239E-05   -0.91653E-06  5760   0.343E-02
   1 F= -.48529070E+03 E0= -.48529070E+03  d E =-.450526E-15  mag=     8.0000
  in kB      43.81176    44.81741    41.09385     0.00000     0.00000     0.00000
  largest force 83.9 meV/Å
point 3
DAV:  16    -0.485287136761E+03    0.15139E-05   -0.11590E-05  5944   0.477E-02
   1 F= -.48528714E+03 E0= -.48528714E+03  d E =-.100979E-57  mag=     8.0000
  in kB      43.93364    44.29840    43.91252     0.00000     0.00000     0.00000
  largest force 9.4 meV/Å
```

The last point's cell, positions and forces are:

```
  volume of cell :      367.52
      direct lattice vectors                 reciprocal lattice vectors
     5.881377532  0.000000000  0.000000000     0.170028194  0.000000000  0.000000000
     0.000000000  7.410341055  0.000000000     0.000000000  0.134946555  0.000000000
     0.000000000  0.000000000  8.432554118     0.000000000  0.000000000  0.118588032

 POSITION                                       TOTAL-FORCE (eV/Angst)
 -----------------------------------------------------------------------------------
      2.94069      6.56014      0.63559        -0.000000      0.001657      0.001398
      0.00000      4.51942      7.76369        -0.000000      0.002196     -0.003918
      1.59499      6.34955      6.85152         0.001712     -0.000409      0.002542
      2.94069      4.26855      7.86904        -0.000000      0.005558     -0.000307
      2.94069      3.14180      3.65276         0.000000     -0.005558     -0.000307
      2.94069      0.85020      4.85187        -0.000000     -0.001657      0.001398
      1.56703      3.02577      5.79914         0.006421      0.001396     -0.000858
      1.59499      1.06079      2.63525         0.001712      0.000409      0.002542
      1.56703      4.38457      1.58286         0.006421     -0.001396     -0.000858
      0.00000      6.33691      1.02129         0.000000     -0.009327     -0.001237
      4.31435      4.38457      1.58286        -0.006421     -0.001396     -0.000858
      4.28638      6.34955      6.85152        -0.001712     -0.000409      0.002542
      4.28638      1.06079      2.63525        -0.001712      0.000409      0.002542
      4.31435      3.02577      5.79914        -0.006421      0.001396     -0.000858
      0.00000      2.89092      3.54741         0.000000     -0.002196     -0.003918
      0.00000      1.07343      5.23757         0.000000      0.009327     -0.001237
      4.43281      1.68946      8.38105        -0.002444      0.002668     -0.004004
      1.44857      5.72088      4.16478         0.002444     -0.002668     -0.004004
      1.44857      1.68946      8.38105         0.002444      0.002668     -0.004004
      4.43281      5.72088      4.16478        -0.002444     -0.002668     -0.004004
      4.38376      5.36639      0.09268         0.008022     -0.001563      0.001130
      1.49762      5.36639      0.09268        -0.008022     -0.001563      0.001130
      4.38376      2.04395      4.30896         0.008022      0.001563      0.001130
      1.49762      2.04395      4.30896        -0.008022      0.001563      0.001130
      0.00000      0.94894      1.32683        -0.000000      0.004070      0.005021
      0.00000      2.54356      7.08469        -0.000000      0.000429      0.003005
      0.00000      6.46141      5.54311        -0.000000     -0.004070      0.005021
      0.00000      4.86678      2.86841         0.000000     -0.000429      0.003005
      2.94069      2.66701      1.41413        -0.000000     -0.006573     -0.003339
      2.94069      0.65501      7.10562         0.000000     -0.007556      0.001756
      2.94069      6.75533      2.88935        -0.000000      0.007556      0.001756
      2.94069      4.74333      5.63041         0.000000      0.006573     -0.003339
 -----------------------------------------------------------------------------------
    total drift:                                0.000000      0.000000     -0.021657
```

The levels, in eV, are:

```
on the mesh  k = 0.0000 0.3333 0.0000  spin 1  highest filled 4.5081  lowest empty 5.8497
on the mesh  k = 0.3333 0.0000 0.0000  spin 1  highest filled 4.3609  lowest empty 5.7025
at an edge   k = 0.5000 0.0000 0.0000  spin 1  highest filled 4.3505  lowest empty 5.6555
at an edge   k = 0.5000 0.0000 0.0000  spin 2  highest filled 4.1242  lowest empty 7.2624
```

The gap is 5.6555 − 4.5081 = 1.1474 eV.

At a target of 10.00 GPa the points were:

```
point 1
DAV:  35    -0.484422446217E+03   -0.23098E-06   -0.10372E-05  5480   0.557E-02
   1 F= -.48442245E+03 E0= -.48442245E+03  d E =-.839325E-27  mag=     8.0001
  in kB      83.60415    94.46644    88.48856     0.00000     0.00000     0.00000
  largest force 272.9 meV/Å
point 2
DAV:  24    -0.484520448092E+03   -0.10878E-05   -0.39957E-06  4944   0.304E-02
   1 F= -.48452045E+03 E0= -.48452045E+03  d E =-.467602E-23  mag=     8.0000
  in kB      93.55867    97.62801    92.66335     0.00000     0.00000     0.00000
  largest force 259.2 meV/Å
point 3
DAV:  21    -0.484520734472E+03   -0.13373E-05   -0.95938E-06  5784   0.317E-02
   1 F= -.48452073E+03 E0= -.48452073E+03  d E =-.834880E-72  mag=     8.0000
  in kB      94.57779    93.52638    93.45017     0.00000     0.00000     0.00000
  largest force 51.6 meV/Å
point 4
DAV:  13    -0.484539919762E+03   -0.79310E-06   -0.12255E-05  6032   0.379E-02
   1 F= -.48453992E+03 E0= -.48453992E+03  d E =-.138462E-13  mag=     8.0000
  in kB      93.43443    93.85120    93.54487     0.00000     0.00000     0.00000
  largest force 16.7 meV/Å
point 5
DAV:  11    -0.484537112210E+03   -0.11635E-05   -0.37451E-06  4840   0.309E-02
   1 F= -.48453711E+03 E0= -.48453711E+03  d E =-.313296E-12  mag=     8.0000
  in kB      93.79977    93.72574    93.62119     0.00000     0.00000     0.00000
  largest force 16.8 meV/Å
point 6
DAV:   9    -0.484539956736E+03    0.14375E-06   -0.11397E-05  6072   0.384E-02
   1 F= -.48453996E+03 E0= -.48453996E+03  d E =-.109402E-11  mag=     8.0000
  in kB      93.62162    93.57340    93.45972     0.00000     0.00000     0.00000
  largest force 5.4 meV/Å
```

The last point's cell, positions and forces are:

```
  volume of cell :      351.65
      direct lattice vectors                 reciprocal lattice vectors
     5.910360490  0.000000000  0.000000000     0.169194417  0.000000000  0.000000000
     0.000000000  7.026625993  0.000000000     0.000000000  0.142315814  0.000000000
     0.000000000  0.000000000  8.467430923     0.000000000  0.000000000  0.118099576

 POSITION                                       TOTAL-FORCE (eV/Angst)
 -----------------------------------------------------------------------------------
      2.95518      6.33293      0.57741         0.000000      0.000505      0.002014
      0.00000      4.31866      7.76202         0.000000      0.003244     -0.004133
      1.62496      6.11094      6.87764        -0.000369      0.001295      0.001091
      2.95518      4.04246      7.91805         0.000000      0.002721     -0.000919
      2.95518      2.98417      3.68434         0.000000     -0.002721     -0.000919
      2.95518      0.69370      4.81112         0.000000     -0.000505      0.002014
      1.63564      2.75001      5.87066        -0.002380      0.000591      0.000190
      1.62496      0.91568      2.64392        -0.000369     -0.001295      0.001091
      1.63564      4.27662      1.63694        -0.002380     -0.000591      0.000190
      0.00000      6.07717      0.96409         0.000000     -0.004564      0.001161
      4.27472      4.27662      1.63694         0.002380     -0.000591      0.000190
      4.28540      6.11094      6.87764         0.000369      0.001295      0.001091
      4.28540      0.91568      2.64392         0.000369     -0.001295      0.001091
      4.27472      2.75001      5.87066         0.002380      0.000591      0.000190
      0.00000      2.70796      3.52831         0.000000     -0.003244     -0.004133
      0.00000      0.94946      5.19780         0.000000      0.004564      0.001161
      4.46608      1.67765      8.46278         0.000089      0.000661      0.000385
      1.44428      5.34898      4.22906        -0.000089     -0.000661      0.000385
      1.44428      1.67765      8.46278        -0.000089      0.000661      0.000385
      4.46608      5.34898      4.22906         0.000089     -0.000661      0.000385
      4.39619      5.16259      0.06790         0.000034      0.004863     -0.001822
      1.51417      5.16259      0.06790        -0.000034      0.004863     -0.001822
      4.39619      1.86403      4.30161         0.000034     -0.004863     -0.001822
      1.51417      1.86403      4.30161        -0.000034     -0.004863     -0.001822
      0.00000      1.03385      1.39520         0.000000      0.003890      0.003728
      0.00000      2.34783      7.07971         0.000000      0.004681     -0.001998
      0.00000      5.99277      5.62891         0.000000     -0.003890      0.003728
      0.00000      4.67880      2.84600         0.000000     -0.004681     -0.001998
      2.95518      2.51019      1.45684         0.000000     -0.003338      0.000251
      2.95518      0.84185      7.07469         0.000000     -0.001885      0.000206
      2.95518      6.18478      2.84098         0.000000      0.001885      0.000206
      2.95518      4.51643      5.69056         0.000000      0.003338      0.000251
 -----------------------------------------------------------------------------------
    total drift:                                0.000000      0.000000      0.002570
```

The levels, in eV, are:

```
on the mesh  k = 0.0000 0.3333 0.0000  spin 1  highest filled 4.9523  lowest empty 6.1473
on the mesh  k = 0.3333 0.0000 0.0000  spin 1  highest filled 4.8622  lowest empty 6.0926
at an edge   k = 0.5000 0.0000 0.0000  spin 1  highest filled 4.8389  lowest empty 6.0452
at an edge   k = 0.5000 0.0000 0.0000  spin 2  highest filled 4.6580  lowest empty 7.6226
```

The gap is 6.0452 − 4.9523 = 1.0929 eV.

Together, the points are:

| pressure (GPa) | volume (Å³/atom) | energy (meV/atom) | a, b, c (Å) | space group | gap (eV) | cell's moment (μB) | largest atom's moment (μB) | Cr–O (Å) | Er–O (Å) | In–O (Å) |
| --- | --- | --- | --- | --- | --- | --- | --- | --- | --- | --- |
| 0.000 | 11.880 | 0.00 | 5.9038, 7.6258, 8.4437 | Pmc21 | 1.199 | 8.00 | 1.67 | 1.9285 | 2.3248 | 2.1384 |
| 2.002 | 11.729 | 0.95 | 5.8912, 7.5571, 8.4307 | Pmc21 | 1.188 | 8.00 | 1.67 | 1.9239 | 2.3160 | 2.1303 |
| 5.008 | 11.485 | 6.46 | 5.8814, 7.4103, 8.4326 | Pmc21 | 1.147 | 8.00 | 1.66 | 1.9168 | 2.3055 | 2.1187 |
| 9.986 | 10.989 | 29.81 | 5.9104, 7.0266, 8.4674 | Pmc21 | 1.093 | 8.00 | 1.67 | 1.9086 | 2.2968 | 2.1049 |

By 9.99 GPa the crystal's lengths have changed by -2.56% on average, and its mean bond lengths by -1.03% for Cr–O, -1.20% for Er–O and -1.57% for In–O. The columns of bonds follow the same pairs of atoms at every pressure, those that at rest are within 1.2 times an atom's nearest distance and under 1 Å longer than the sum of the covalent radii, or else under 1.1 times that sum, counting only a cation's distances to anions. No kind of bond shortens nearly as much as the cell, so the volume is lost largely by bending or from the spaces between the polyhedra.

The Birch–Murnaghan equation of third order is P = (3K/2)(x⁷ − x⁵)[1 + (3/4)(K′ − 4)(x² − 1)], with x = (V₀/V)^(1/3). With V₀ held at 11.880 Å³/atom, a fit to 4 points gives K = 160.4 ± 0.7 GPa and K′ = -3.91 ± 0.08, where the error bars are the standard errors of the fit. It returns the pressures 0.000 1.988 5.015 9.985 GPa, and misses none by more than 0.014. A single crystal under pressure has the same stress everywhere, so K should equal Reuss's bound from the elastic tensor, which is 156.5 GPa.

The parabola through the three points nearest to zero pressure gives the gap a slope of -2.6 ± 6.8 meV/GPa. Against the logarithm of the volume the slope, which is the gap's deformation potential, is +0.51 ± 1.11 eV. The error bar is the largest change as further points join the fit.

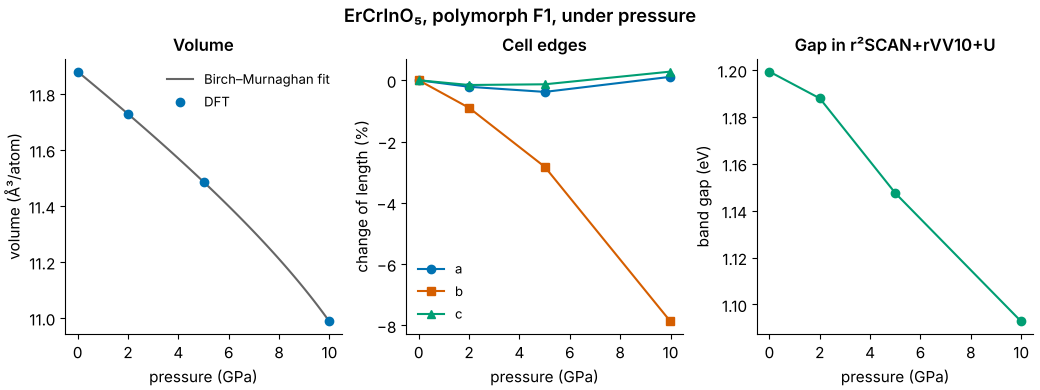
The volume of polymorph F1 against pressure (left), and the change in its cell's edges (middle) and its gap in DFT (right). That is the conventional Pmc21 cell of these runs, whose a, b and c at rest are 5.90, 7.63 and 8.44 Å. At 9.99 GPa the volume is 7.5% smaller than at rest.

### As a strained film

The (0 0 1) planes are the lattice's most widely spaced, with the normal (0.00, 0.00, 1.00), and are the one orientation tried for a film. That plane is stretched or squeezed equally in all directions, as a substrate would hold it, with a positive misfit for a stretch, while the atoms, the thickness and the tilt of the cell's third axis relax. The cell is bulk crystal, with no surface or interface.

At a misfit of -2.0% the points were:

```
point 1
DAV:  32    -0.485246137798E+03   -0.11474E-05   -0.95934E-06  5432   0.238E-02
   1 F= -.48524614E+03 E0= -.48524614E+03  d E =-.145727E-48  mag=     8.0000
  in kB      62.10547    25.33455    -9.76904     0.00000     0.00000     0.00000
  largest force 67.0 meV/Å
point 2
DAV:  14    -0.485248459803E+03   -0.10903E-05   -0.12588E-05  5760   0.361E-02
   1 F= -.48524846E+03 E0= -.48524846E+03  d E =-.156712E-24  mag=     8.0000
  in kB      64.24666    28.77393    -5.97749     0.00000     0.00000     0.00000
  largest force 22.9 meV/Å
point 3
DAV:  13    -0.485248653905E+03    0.10181E-05   -0.52148E-06  5216   0.317E-02
   1 F= -.48524865E+03 E0= -.48524865E+03  d E =-.515479E-18  mag=     8.0000
  in kB      64.15335    27.78364    -5.66539     0.00000     0.00000     0.00000
  largest force 9.1 meV/Å
```

The last point's cell, positions and forces are:

```
  volume of cell :      371.33
      direct lattice vectors                 reciprocal lattice vectors
     5.785732000  0.000000000  0.000000000     0.172838977  0.000000000  0.000000000
     0.000000000  7.473288500  0.000000000     0.000000000  0.133809902  0.000000000
     0.000000000  0.000000000  8.587952645     0.000000000  0.000000000  0.116442188

 POSITION                                       TOTAL-FORCE (eV/Angst)
 -----------------------------------------------------------------------------------
      2.89287      6.61008      0.64888        -0.000000     -0.002666      0.002478
      0.00000      4.53851      7.92980        -0.000000      0.002237     -0.006333
      1.55613      6.38840      6.98402        -0.000092     -0.000327      0.001698
      2.89287      4.30696      8.00972        -0.000000     -0.001806     -0.003458
      2.89287      3.16633      3.71574        -0.000000      0.001806     -0.003458
      2.89287      0.86320      4.94286        -0.000000      0.002666      0.002478
      1.53615      3.05498      5.89186        -0.003529      0.006971     -0.000578
      1.55613      1.08489      2.69005        -0.000092      0.000327      0.001698
      1.53615      4.41831      1.59788        -0.003529     -0.006971     -0.000578
      0.00000      6.38828      1.04248        -0.000000     -0.004465      0.002538
      4.24959      4.41831      1.59788         0.003529     -0.006971     -0.000578
      4.22960      6.38840      6.98402         0.000092     -0.000327      0.001698
      4.22960      1.08489      2.69005         0.000092      0.000327      0.001698
      4.24959      3.05498      5.89186         0.003529      0.006971     -0.000578
      0.00000      2.93478      3.63583        -0.000000     -0.002237     -0.006333
      0.00000      1.08501      5.33646        -0.000000      0.004465      0.002538
      4.35237      1.69840      8.53095        -0.000034     -0.001197     -0.000041
      1.43336      5.77489      4.23698         0.000034      0.001197     -0.000041
      1.43336      1.69840      8.53095         0.000034     -0.001197     -0.000041
      4.35237      5.77489      4.23698        -0.000034      0.001197     -0.000041
      4.31435      5.40379      0.10149        -0.000314     -0.009024      0.000770
      1.47138      5.40379      0.10149         0.000314     -0.009024      0.000770
      4.31435      2.06950      4.39547        -0.000314      0.009024      0.000770
      1.47138      2.06950      4.39547         0.000314      0.009024      0.000770
      0.00000      0.93979      1.32863        -0.000000      0.002323      0.000413
      0.00000      2.57133      7.22070        -0.000000      0.002885      0.000556
      0.00000      6.53350      5.62261        -0.000000     -0.002323      0.000413
      0.00000      4.90196      2.92672        -0.000000     -0.002885      0.000556
      2.89287      2.68231      1.44982        -0.000000     -0.000766      0.000011
      2.89287      0.63776      7.23222        -0.000000     -0.001485      0.000097
      2.89287      6.83553      2.93824        -0.000000      0.001485      0.000097
      2.89287      4.79098      5.74379        -0.000000      0.000766      0.000011
 -----------------------------------------------------------------------------------
    total drift:                                0.000000      0.000000      0.003340
```

The levels, in eV, are:

```
on the mesh  k = 0.0000 0.3333 0.0000  spin 1  highest filled 4.4068  lowest empty 5.7691
on the mesh  k = 0.3333 0.0000 0.0000  spin 1  highest filled 4.2667  lowest empty 5.6004
at an edge   k = 0.5000 0.0000 0.0000  spin 1  highest filled 4.2516  lowest empty 5.5482
at an edge   k = 0.5000 0.0000 0.0000  spin 2  highest filled 4.0145  lowest empty 7.1733
```

The gap is 5.5482 − 4.4068 = 1.1414 eV.

At a misfit of +2.0% the points were:

```
point 1
DAV:  32    -0.485260821995E+03   -0.14053E-05   -0.11527E-05  5216   0.264E-02
   1 F= -.48526082E+03 E0= -.48526082E+03  d E =-.676860E-31  mag=     8.0000
  in kB     -64.62917   -38.04831    -1.20767     0.00000     0.00000     0.00000
  largest force 46.9 meV/Å
point 2
DAV:  12    -0.485262189849E+03   -0.34277E-07   -0.68366E-06  5432   0.302E-02
   1 F= -.48526219E+03 E0= -.48526219E+03  d E =-.708913E-18  mag=     8.0000
  in kB     -67.08481   -40.80935    -6.00828     0.00000     0.00000     0.00000
  largest force 8.3 meV/Å
```

The last point's cell, positions and forces are:

```
  volume of cell :      388.60
      direct lattice vectors                 reciprocal lattice vectors
     6.021884400  0.000000000  0.000000000     0.166060976  0.000000000  0.000000000
     0.000000000  7.778320700  0.000000000     0.000000000  0.128562454  0.000000000
     0.000000000  0.000000000  8.296306981     0.000000000  0.000000000  0.120535559

 POSITION                                       TOTAL-FORCE (eV/Angst)
 -----------------------------------------------------------------------------------
      3.01094      6.77577      0.70530         0.000000     -0.005697      0.006063
      0.00000      4.74483      7.62443         0.000000      0.004144     -0.002663
      1.62010      6.62472      6.74254         0.001597      0.001798     -0.000075
      3.01094      4.51959      7.72094         0.000000      0.003527      0.001780
      3.01094      3.25873      3.57279         0.000000     -0.003527      0.001780
      3.01094      1.00255      4.85345         0.000000      0.005697      0.006063
      1.55138      3.26209      5.66862        -0.000622      0.005692     -0.003028
      1.62010      1.15360      2.59438         0.001597     -0.001798     -0.000075
      1.55138      4.51623      1.52047        -0.000622     -0.005692     -0.003028
      0.00000      6.60468      1.02889         0.000000     -0.001394     -0.002331
      4.47050      4.51623      1.52047         0.000622     -0.005692     -0.003028
      4.40178      6.62472      6.74254        -0.001597      0.001798     -0.000075
      4.40178      1.15360      2.59438        -0.001597     -0.001798     -0.000075
      4.47050      3.26209      5.66862         0.000622      0.005692     -0.003028
      0.00000      3.03349      3.47628         0.000000     -0.004144     -0.002663
      0.00000      1.17364      5.17705         0.000000      0.001394     -0.002331
      4.54520      1.73004      8.21427         0.002927     -0.002196     -0.001922
      1.47669      6.04828      4.06612        -0.002927      0.002196     -0.001922
      1.47669      1.73004      8.21427        -0.002927     -0.002196     -0.001922
      4.54520      6.04828      4.06612         0.002927      0.002196     -0.001922
      4.49929      5.59011      0.10038         0.000864      0.002130      0.001198
      1.52259      5.59011      0.10038        -0.000864      0.002130      0.001198
      4.49929      2.18821      4.24853         0.000864     -0.002130      0.001198
      1.52259      2.18821      4.24853        -0.000864     -0.002130      0.001198
      0.00000      0.90338      1.28550         0.000000     -0.000038      0.000427
      0.00000      2.71552      6.99462         0.000000      0.005906      0.002980
      0.00000      6.87494      5.43366         0.000000      0.000038      0.000427
      0.00000      5.06280      2.84646         0.000000     -0.005906      0.002980
      3.01094      2.83979      1.34508         0.000000     -0.000883     -0.002801
      3.01094      0.51811      7.07775         0.000000      0.002269      0.004198
      3.01094      7.26021      2.92960         0.000000     -0.002269      0.004198
      3.01094      4.93853      5.49324         0.000000      0.000883     -0.002801
 -----------------------------------------------------------------------------------
    total drift:                                0.000000      0.000000      0.000196
```

The levels, in eV, are:

```
on the mesh  k = 0.0000 0.0000 0.0000  spin 1  highest filled 3.8964  lowest empty 5.2464
on the mesh  k = 0.3333 0.0000 0.0000  spin 1  highest filled 3.7016  lowest empty 5.1635
at an edge   k = 0.5000 0.0000 0.0000  spin 1  highest filled 3.7002  lowest empty 5.1347
at an edge   k = 0.5000 0.0000 0.0000  spin 2  highest filled 3.5012  lowest empty 6.7942
```

The gap is 5.1347 − 3.8964 = 1.2383 eV.

The stress that the unstrained cell keeps does work on any strain, which would favour one sign. So the strain energy is the energy less V₀ σ₀:ε, where ε is the whole strain of the relaxed cell. Together, the points are:

| misfit (%) | energy (meV/atom) | strain energy (meV/atom) | from the elastic tensor (meV/atom) | mean tension in the plane (GPa) | strain along the normal (%) | space group | gap (eV) | cell's moment (μB) | largest atom's moment (μB) |
| --- | --- | --- | --- | --- | --- | --- | --- | --- | --- |
| -2.0 | 7.66 | 7.62 | 7.44 | -5.191 | 1.71 | Pmc21 | 1.141 | 8.00 | 1.67 |
| 0.0 | 0.00 | 0.00 | 0.00 | 0.000 | 0.00 | Pmc21 | 1.199 | 8.00 | 1.67 |
| 2.0 | 7.24 | 7.28 | 7.44 | 4.828 | -1.75 | Pmc21 | 1.238 | 8.00 | 1.68 |

The elastic tensor gives this plane a biaxial modulus M of 250.8 GPa, an energy of M e² per volume, and a strain along the normal of -0.87 e. The strain energies depart from that as the response stops being linear.

A strain can split a band edge or change which band it is, so the gap's slope is given for each side, from the unstrained point and the nearest other. For each 1% by which the misfit rises it is +29 meV when squeezed and +19 meV when stretched.

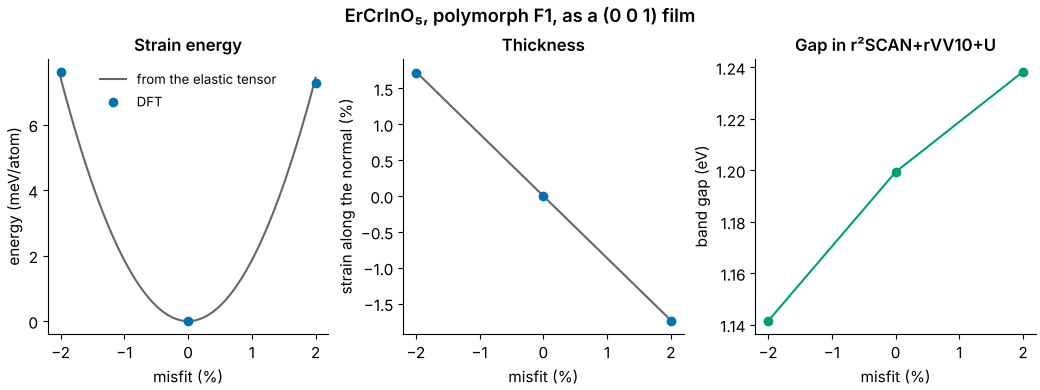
The strain energy of polymorph F1 when its (0 0 1) plane is stretched or squeezed equally in all directions (left), and its strain along the normal (middle) and its gap in DFT (right). The grey lines are what the elastic tensor predicts.

At -3.9 the fitted K′ is far from the 4 about which the Birch–Murnaghan form is expanded, so the fitted values only summarise the points.

### How far to trust it

The error bars are those of the fits, and leave out the functional's error and the effect of temperature. These runs follow this polymorph alone, in its own cell and symmetry, so they would miss most transitions. A U was fitted to HSE06's gap or a share of it, and is held fixed under strain, so the gap at rest is no independent result, and only its changes are.
